# The melt: density, structure, diffusion, conductivity and viscosity: Er3Al4O4F13, polymorph S1

The nominal charges in Er3Al4O4F13 are Er +3, Al +3, O -2 and F -1.

Classical molecular dynamics of the melt in a learned interatomic potential, with diffusion from mean squared displacements and viscosity from the Green–Kubo relation. A melt has no memory of a polymorph, so this holds for the composition. The box holds 288 atoms for 82 ps, so the melt cannot part into two liquids or lose a gas as a real one might, and diffusion in so small a box is somewhat too slow. The nuclei are classical, and the potential has no explicit electrons.

A box of 288 atoms was melted at 2040 K and drawn out into a cube. Copies were run at 1.05, 1.2 and 1.35 times 1450 K, from which a slab of polymorph S1 showed signs of melting beside its melt in the runs on the crystal. The melting point may lie well below that. Each settled for 12 ps and was measured for 20 ps at zero pressure, and then ran for 50 ps at its mean volume with a weak thermostat. The time step was 2 fs.

A run is left out if it swelled to over 2.5 times the volume of the crystal at rest, as when something boils off, or if its volume drifted steadily by over 6% from the first three tenths of the measured stretch to the last three. So is any run hotter than one that swelled.

| T (K) | Volume over the crystal's | Drift (%) | Kept |
| --- | --- | --- | --- |
| 1520 | 1.29 ± 0.01 | 1.8 | yes |
| 1740 | 1.31 ± 0.02 | 1.9 | yes |
| 1960 | 1.34 ± 0.02 | 4.9 | yes |

At 1960 K the volume still changed by over 3%, so the values there are rough.

## Density and heat capacity

The enthalpy is measured from the crystal at rest, whose volume is 11.31 Å³ per atom. Errors are from five blocks, and are doubled, since a melt's blocks are correlated. The density is 1.66054 × 38.362/V, where 38.362 is the mean atomic mass.

| T set (K) | T found (K) | Enthalpy (meV/atom) | V (Å³/atom) | Density (g/cm³) |
| --- | --- | --- | --- | --- |
| 1520 | 1521 | 504.9 ± 3.7 | 14.55 ± 0.16 | 4.377 ± 0.048 |
| 1740 | 1750 | 586.6 ± 8.6 | 14.83 ± 0.24 | 4.297 ± 0.071 |
| 1960 | 1971 | 668.1 ± 17.8 | 15.19 ± 0.26 | 4.195 ± 0.072 |

A melt that is still settling, or boiling, shows a drift. These are successive tenths of each measured stretch, as the enthalpy and V.

| Tenth | 1520 K | 1740 K | 1960 K |
| --- | --- | --- | --- |
| 1 | 512.8, 14.58 | 593.5, 14.70 | 633.6, 14.90 |
| 2 | 508.2, 14.41 | 588.7, 14.41 | 639.2, 14.78 |
| 3 | 506.1, 14.54 | 590.9, 14.62 | 689.6, 14.76 |
| 4 | 492.2, 14.28 | 599.0, 14.97 | 671.5, 15.15 |
| 5 | 502.7, 14.33 | 584.0, 14.78 | 656.1, 15.20 |
| 6 | 505.6, 14.43 | 579.9, 14.86 | 694.3, 15.18 |
| 7 | 501.3, 14.66 | 588.0, 15.36 | 690.0, 15.31 |
| 8 | 511.6, 14.82 | 598.4, 15.20 | 682.5, 15.63 |
| 9 | 502.2, 14.80 | 570.3, 14.81 | 666.7, 15.51 |
| 10 | 506.2, 14.70 | 573.8, 14.55 | 657.4, 15.46 |

A straight line's slope is Σ (T − T̄) y / Σ (T − T̄)², with the temperatures found, and its error is from the points' errors or their scatter, whichever is larger. With y = ln V the expansion is 9.55/101261 = 94 ± 45 × 10⁻⁶/K, and with y the enthalpy the heat capacity is 36719/101261 = 0.3626 meV/K per atom, or 4.21 ± 0.47 k.

## Structure

g(r) is the density of one element's atoms at a distance r from another's, over their mean density. It was gathered in steps of 0.05 Å, and is printed in steps of 0.1 Å from the first that isn't empty.

At 1520 K:

| r (Å) | O–O | O–F | O–Al | O–Er | F–F | F–Al | F–Er | Al–Al | Al–Er | Er–Er |
| --- | --- | --- | --- | --- | --- | --- | --- | --- | --- | --- |
| 1.45 | 0 | 0 | 0.01 | 0 | 0 | 0.01 | 0 | 0 | 0 | 0 |
| 1.55 | 0 | 0 | 0.83 | 0 | 0 | 0.73 | 0 | 0 | 0 | 0 |
| 1.65 | 0 | 0 | 8.94 | 0 | 0 | 3.90 | 0 | 0 | 0 | 0 |
| 1.75 | 0 | 0 | 17.34 | 0 | 0 | 5.56 | 0 | 0 | 0 | 0 |
| 1.85 | 0 | 0 | 11.57 | 0.04 | 0 | 3.47 | 0.06 | 0 | 0 | 0 |
| 1.95 | 0 | 0 | 4.12 | 0.44 | 0 | 1.53 | 0.81 | 0 | 0 | 0 |
| 2.05 | 0.01 | 0 | 1.19 | 1.71 | 0.04 | 0.68 | 3.37 | 0 | 0 | 0 |
| 2.15 | 0.02 | 0.06 | 0.43 | 3.53 | 0.18 | 0.34 | 5.18 | 0 | 0 | 0 |
| 2.25 | 0.23 | 0.23 | 0.18 | 3.60 | 0.52 | 0.25 | 4.87 | 0 | 0 | 0 |
| 2.35 | 0.64 | 0.67 | 0.09 | 2.89 | 1.02 | 0.15 | 3.29 | 0.02 | 0 | 0 |
| 2.45 | 1.40 | 1.24 | 0.07 | 1.93 | 1.52 | 0.20 | 2.15 | 0.08 | 0 | 0 |
| 2.55 | 2.25 | 1.73 | 0.06 | 1.15 | 1.83 | 0.18 | 1.23 | 0.26 | 0 | 0 |
| 2.65 | 2.94 | 2.12 | 0.07 | 0.60 | 1.91 | 0.22 | 0.79 | 0.72 | 0 | 0 |
| 2.75 | 3.43 | 2.20 | 0.10 | 0.47 | 1.89 | 0.26 | 0.54 | 0.97 | 0.05 | 0 |
| 2.85 | 3.49 | 2.11 | 0.14 | 0.32 | 1.71 | 0.33 | 0.42 | 1.43 | 0.22 | 0 |
| 2.95 | 3.39 | 1.81 | 0.17 | 0.20 | 1.54 | 0.40 | 0.35 | 2.08 | 0.52 | 0 |
| 3.05 | 3.04 | 1.45 | 0.23 | 0.18 | 1.32 | 0.49 | 0.32 | 2.65 | 1.05 | 0 |
| 3.15 | 2.08 | 1.19 | 0.29 | 0.15 | 1.21 | 0.57 | 0.31 | 2.82 | 1.33 | 0.04 |
| 3.25 | 1.56 | 0.96 | 0.41 | 0.16 | 1.04 | 0.71 | 0.35 | 2.79 | 1.73 | 0.10 |
| 3.35 | 0.95 | 0.79 | 0.58 | 0.21 | 0.96 | 0.85 | 0.39 | 2.09 | 1.77 | 0.27 |
| 3.45 | 0.79 | 0.76 | 0.69 | 0.19 | 0.89 | 0.93 | 0.46 | 1.52 | 1.92 | 0.45 |
| 3.55 | 0.68 | 0.68 | 0.84 | 0.31 | 0.85 | 1.01 | 0.54 | 0.94 | 2.00 | 0.72 |
| 3.65 | 0.57 | 0.67 | 0.94 | 0.35 | 0.81 | 1.11 | 0.61 | 0.65 | 2.16 | 0.93 |
| 3.75 | 0.53 | 0.64 | 1.06 | 0.51 | 0.79 | 1.16 | 0.73 | 0.48 | 2.22 | 1.19 |
| 3.85 | 0.55 | 0.62 | 1.19 | 0.60 | 0.79 | 1.28 | 0.82 | 0.44 | 2.03 | 1.44 |
| 3.95 | 0.48 | 0.65 | 1.35 | 0.77 | 0.83 | 1.35 | 0.93 | 0.42 | 1.69 | 1.84 |
| 4.05 | 0.54 | 0.68 | 1.47 | 0.86 | 0.87 | 1.41 | 1.02 | 0.50 | 1.29 | 2.33 |
| 4.15 | 0.50 | 0.74 | 1.55 | 1.08 | 0.89 | 1.42 | 1.10 | 0.57 | 0.91 | 2.61 |
| 4.25 | 0.57 | 0.79 | 1.63 | 1.23 | 0.93 | 1.42 | 1.21 | 0.60 | 0.71 | 2.30 |
| 4.35 | 0.61 | 0.85 | 1.60 | 1.41 | 0.96 | 1.32 | 1.25 | 0.67 | 0.55 | 1.83 |
| 4.45 | 0.66 | 0.88 | 1.47 | 1.47 | 0.96 | 1.25 | 1.31 | 0.79 | 0.58 | 1.44 |
| 4.55 | 0.78 | 0.95 | 1.32 | 1.57 | 0.97 | 1.15 | 1.36 | 0.84 | 0.58 | 0.97 |
| 4.65 | 0.87 | 0.99 | 1.13 | 1.66 | 0.96 | 1.00 | 1.34 | 0.88 | 0.63 | 0.68 |
| 4.75 | 0.93 | 1.05 | 1.00 | 1.63 | 1.01 | 0.95 | 1.30 | 0.95 | 0.67 | 0.60 |
| 4.85 | 1.01 | 1.10 | 0.85 | 1.55 | 1.02 | 0.89 | 1.24 | 0.98 | 0.76 | 0.54 |
| 4.95 | 1.07 | 1.16 | 0.79 | 1.45 | 1.05 | 0.85 | 1.14 | 0.98 | 0.85 | 0.52 |
| 5.05 | 1.12 | 1.19 | 0.75 | 1.33 | 1.07 | 0.85 | 1.06 | 1.03 | 0.89 | 0.58 |
| 5.15 | 1.25 | 1.22 | 0.74 | 1.19 | 1.09 | 0.83 | 0.98 | 1.01 | 1.02 | 0.65 |
| 5.25 | 1.29 | 1.21 | 0.70 | 1.02 | 1.09 | 0.83 | 0.94 | 1.03 | 1.04 | 0.64 |
| 5.35 | 1.22 | 1.23 | 0.70 | 0.98 | 1.07 | 0.89 | 0.87 | 1.07 | 1.10 | 0.68 |
| 5.45 | 1.16 | 1.19 | 0.73 | 0.87 | 1.05 | 0.89 | 0.84 | 1.10 | 1.13 | 0.71 |
| 5.55 | 1.08 | 1.14 | 0.80 | 0.79 | 1.04 | 0.94 | 0.84 | 1.06 | 1.22 | 0.80 |
| 5.65 | 1.00 | 1.09 | 0.81 | 0.83 | 1.02 | 0.96 | 0.83 | 1.07 | 1.21 | 0.84 |
| 5.75 | 0.94 | 1.07 | 0.87 | 0.79 | 1.00 | 0.99 | 0.84 | 1.09 | 1.19 | 0.91 |
| 5.85 | 0.90 | 1.03 | 0.83 | 0.85 | 0.98 | 1.02 | 0.89 | 1.02 | 1.22 | 0.94 |
| 5.95 | 0.86 | 0.99 | 0.91 | 0.81 | 0.97 | 1.03 | 0.91 | 0.98 | 1.24 | 1.02 |

At 1740 K:

| r (Å) | O–O | O–F | O–Al | O–Er | F–F | F–Al | F–Er | Al–Al | Al–Er | Er–Er |
| --- | --- | --- | --- | --- | --- | --- | --- | --- | --- | --- |
| 1.45 | 0 | 0 | 0.02 | 0 | 0 | 0.01 | 0 | 0 | 0 | 0 |
| 1.55 | 0 | 0 | 1.00 | 0 | 0 | 0.77 | 0 | 0 | 0 | 0 |
| 1.65 | 0 | 0 | 9.48 | 0 | 0 | 4.04 | 0 | 0 | 0 | 0 |
| 1.75 | 0 | 0 | 16.53 | 0 | 0 | 5.14 | 0 | 0 | 0 | 0 |
| 1.85 | 0 | 0 | 11.65 | 0.05 | 0 | 3.28 | 0.13 | 0 | 0 | 0 |
| 1.95 | 0 | 0 | 4.79 | 0.52 | 0.01 | 1.52 | 1.02 | 0 | 0 | 0 |
| 2.05 | 0.01 | 0.01 | 1.75 | 1.80 | 0.05 | 0.70 | 3.51 | 0 | 0 | 0 |
| 2.15 | 0.03 | 0.06 | 0.64 | 3.17 | 0.24 | 0.38 | 5.15 | 0 | 0 | 0 |
| 2.25 | 0.19 | 0.25 | 0.29 | 3.26 | 0.59 | 0.23 | 4.80 | 0 | 0 | 0 |
| 2.35 | 0.73 | 0.65 | 0.16 | 2.45 | 1.06 | 0.19 | 3.22 | 0.04 | 0 | 0 |
| 2.45 | 1.58 | 1.14 | 0.14 | 1.39 | 1.52 | 0.18 | 2.13 | 0.15 | 0 | 0 |
| 2.55 | 2.42 | 1.68 | 0.11 | 1.00 | 1.78 | 0.19 | 1.37 | 0.40 | 0 | 0 |
| 2.65 | 2.97 | 2.00 | 0.11 | 0.61 | 1.91 | 0.23 | 0.85 | 0.86 | 0.01 | 0 |
| 2.75 | 3.45 | 2.12 | 0.12 | 0.39 | 1.80 | 0.25 | 0.65 | 1.13 | 0.04 | 0 |
| 2.85 | 3.73 | 1.96 | 0.18 | 0.29 | 1.67 | 0.32 | 0.48 | 1.54 | 0.22 | 0 |
| 2.95 | 3.59 | 1.78 | 0.23 | 0.19 | 1.53 | 0.41 | 0.41 | 2.12 | 0.54 | 0 |
| 3.05 | 3.08 | 1.50 | 0.26 | 0.19 | 1.35 | 0.48 | 0.39 | 2.46 | 0.83 | 0.01 |
| 3.15 | 2.25 | 1.21 | 0.37 | 0.19 | 1.18 | 0.57 | 0.35 | 2.88 | 1.17 | 0.04 |
| 3.25 | 1.60 | 0.99 | 0.46 | 0.20 | 1.05 | 0.73 | 0.38 | 2.73 | 1.39 | 0.11 |
| 3.35 | 1.12 | 0.84 | 0.59 | 0.24 | 0.97 | 0.85 | 0.43 | 2.37 | 1.64 | 0.27 |
| 3.45 | 0.82 | 0.79 | 0.68 | 0.25 | 0.92 | 0.93 | 0.47 | 1.71 | 1.89 | 0.44 |
| 3.55 | 0.49 | 0.74 | 0.82 | 0.37 | 0.85 | 1.04 | 0.54 | 1.05 | 2.00 | 0.75 |
| 3.65 | 0.44 | 0.71 | 0.93 | 0.45 | 0.84 | 1.12 | 0.62 | 0.64 | 2.14 | 1.08 |
| 3.75 | 0.43 | 0.72 | 0.99 | 0.54 | 0.83 | 1.19 | 0.68 | 0.55 | 2.15 | 1.22 |
| 3.85 | 0.44 | 0.65 | 1.16 | 0.67 | 0.81 | 1.27 | 0.80 | 0.42 | 2.00 | 1.54 |
| 3.95 | 0.38 | 0.68 | 1.25 | 0.81 | 0.80 | 1.34 | 0.90 | 0.41 | 1.72 | 2.07 |
| 4.05 | 0.35 | 0.71 | 1.35 | 0.96 | 0.87 | 1.39 | 0.96 | 0.39 | 1.34 | 2.13 |
| 4.15 | 0.44 | 0.75 | 1.45 | 1.13 | 0.91 | 1.43 | 1.05 | 0.49 | 1.03 | 2.41 |
| 4.25 | 0.46 | 0.80 | 1.52 | 1.20 | 0.95 | 1.40 | 1.15 | 0.59 | 0.82 | 2.27 |
| 4.35 | 0.49 | 0.85 | 1.44 | 1.37 | 0.95 | 1.33 | 1.23 | 0.59 | 0.69 | 1.76 |
| 4.45 | 0.57 | 0.92 | 1.36 | 1.50 | 0.96 | 1.26 | 1.25 | 0.73 | 0.63 | 1.40 |
| 4.55 | 0.60 | 0.95 | 1.27 | 1.62 | 0.96 | 1.15 | 1.24 | 0.75 | 0.63 | 0.93 |
| 4.65 | 0.72 | 1.01 | 1.06 | 1.65 | 0.98 | 1.06 | 1.30 | 0.78 | 0.72 | 0.77 |
| 4.75 | 0.80 | 1.05 | 0.91 | 1.65 | 0.99 | 0.98 | 1.26 | 0.77 | 0.74 | 0.71 |
| 4.85 | 0.89 | 1.12 | 0.81 | 1.61 | 1.00 | 0.95 | 1.19 | 0.93 | 0.81 | 0.60 |
| 4.95 | 0.98 | 1.17 | 0.72 | 1.56 | 1.03 | 0.89 | 1.13 | 0.94 | 0.81 | 0.53 |
| 5.05 | 0.98 | 1.21 | 0.66 | 1.36 | 1.04 | 0.87 | 1.07 | 0.99 | 0.89 | 0.57 |
| 5.15 | 1.14 | 1.24 | 0.64 | 1.26 | 1.08 | 0.88 | 1.00 | 0.93 | 0.96 | 0.64 |
| 5.25 | 1.11 | 1.26 | 0.63 | 1.15 | 1.06 | 0.88 | 0.96 | 1.03 | 1.06 | 0.61 |
| 5.35 | 1.09 | 1.23 | 0.65 | 0.99 | 1.04 | 0.90 | 0.92 | 0.98 | 1.10 | 0.67 |
| 5.45 | 1.09 | 1.19 | 0.68 | 0.98 | 1.04 | 0.93 | 0.87 | 1.05 | 1.12 | 0.73 |
| 5.55 | 1.03 | 1.15 | 0.69 | 0.91 | 1.02 | 0.94 | 0.87 | 1.01 | 1.14 | 0.78 |
| 5.65 | 1.04 | 1.13 | 0.73 | 0.85 | 1.01 | 0.97 | 0.85 | 1.10 | 1.16 | 0.86 |
| 5.75 | 0.97 | 1.09 | 0.76 | 0.87 | 1.00 | 1.01 | 0.84 | 1.01 | 1.23 | 0.95 |
| 5.85 | 0.89 | 1.05 | 0.82 | 0.82 | 1.00 | 1.01 | 0.89 | 0.97 | 1.20 | 0.96 |
| 5.95 | 0.87 | 1.01 | 0.85 | 0.85 | 0.97 | 1.04 | 0.91 | 0.99 | 1.22 | 0.97 |

At 1960 K:

| r (Å) | O–O | O–F | O–Al | O–Er | F–F | F–Al | F–Er | Al–Al | Al–Er | Er–Er |
| --- | --- | --- | --- | --- | --- | --- | --- | --- | --- | --- |
| 1.45 | 0 | 0 | 0.03 | 0 | 0 | 0.03 | 0 | 0 | 0 | 0 |
| 1.55 | 0 | 0 | 1.49 | 0 | 0 | 0.97 | 0 | 0 | 0 | 0 |
| 1.65 | 0 | 0 | 10.11 | 0 | 0 | 4.25 | 0 | 0 | 0 | 0 |
| 1.75 | 0 | 0 | 16.03 | 0 | 0 | 5.03 | 0 | 0 | 0 | 0 |
| 1.85 | 0 | 0 | 10.72 | 0.10 | 0 | 3.20 | 0.17 | 0 | 0 | 0 |
| 1.95 | 0 | 0 | 4.75 | 0.91 | 0.01 | 1.56 | 1.25 | 0 | 0 | 0 |
| 2.05 | 0 | 0.01 | 1.76 | 2.02 | 0.06 | 0.76 | 3.58 | 0 | 0 | 0 |
| 2.15 | 0.04 | 0.08 | 0.74 | 3.19 | 0.27 | 0.42 | 4.81 | 0 | 0 | 0 |
| 2.25 | 0.20 | 0.30 | 0.30 | 3.02 | 0.63 | 0.29 | 4.50 | 0 | 0 | 0 |
| 2.35 | 0.63 | 0.70 | 0.16 | 2.42 | 1.07 | 0.23 | 3.22 | 0.05 | 0 | 0 |
| 2.45 | 1.55 | 1.23 | 0.11 | 1.68 | 1.48 | 0.19 | 2.10 | 0.18 | 0 | 0 |
| 2.55 | 2.38 | 1.70 | 0.11 | 1.02 | 1.71 | 0.22 | 1.37 | 0.49 | 0 | 0 |
| 2.65 | 2.54 | 2.01 | 0.10 | 0.62 | 1.82 | 0.25 | 0.96 | 0.89 | 0.03 | 0 |
| 2.75 | 3.02 | 2.11 | 0.12 | 0.39 | 1.77 | 0.28 | 0.72 | 1.20 | 0.07 | 0 |
| 2.85 | 3.11 | 2.05 | 0.15 | 0.28 | 1.62 | 0.34 | 0.52 | 1.45 | 0.24 | 0 |
| 2.95 | 3.10 | 1.82 | 0.20 | 0.23 | 1.49 | 0.44 | 0.49 | 1.97 | 0.45 | 0 |
| 3.05 | 2.86 | 1.53 | 0.22 | 0.18 | 1.29 | 0.51 | 0.42 | 2.42 | 0.98 | 0.01 |
| 3.15 | 2.20 | 1.29 | 0.35 | 0.21 | 1.19 | 0.62 | 0.42 | 2.62 | 1.16 | 0.04 |
| 3.25 | 1.64 | 1.06 | 0.43 | 0.20 | 1.05 | 0.71 | 0.39 | 2.65 | 1.50 | 0.12 |
| 3.35 | 1.21 | 0.93 | 0.53 | 0.19 | 0.99 | 0.82 | 0.44 | 2.10 | 1.56 | 0.39 |
| 3.45 | 0.81 | 0.80 | 0.62 | 0.24 | 0.92 | 0.93 | 0.51 | 1.55 | 1.76 | 0.56 |
| 3.55 | 0.64 | 0.74 | 0.77 | 0.30 | 0.88 | 1.00 | 0.57 | 1.06 | 2.00 | 0.85 |
| 3.65 | 0.56 | 0.71 | 0.90 | 0.40 | 0.83 | 1.06 | 0.63 | 0.76 | 2.07 | 1.21 |
| 3.75 | 0.56 | 0.70 | 1.00 | 0.51 | 0.85 | 1.16 | 0.73 | 0.54 | 2.04 | 1.33 |
| 3.85 | 0.48 | 0.69 | 1.15 | 0.62 | 0.81 | 1.22 | 0.82 | 0.48 | 1.95 | 1.52 |
| 3.95 | 0.49 | 0.68 | 1.29 | 0.74 | 0.87 | 1.31 | 0.88 | 0.48 | 1.59 | 1.79 |
| 4.05 | 0.49 | 0.72 | 1.46 | 0.88 | 0.86 | 1.35 | 0.98 | 0.50 | 1.29 | 2.16 |
| 4.15 | 0.54 | 0.75 | 1.52 | 1.06 | 0.88 | 1.38 | 1.09 | 0.59 | 1.00 | 2.24 |
| 4.25 | 0.59 | 0.78 | 1.57 | 1.17 | 0.92 | 1.37 | 1.11 | 0.69 | 0.77 | 2.16 |
| 4.35 | 0.60 | 0.82 | 1.51 | 1.31 | 0.95 | 1.29 | 1.19 | 0.75 | 0.70 | 1.81 |
| 4.45 | 0.63 | 0.85 | 1.49 | 1.44 | 0.96 | 1.23 | 1.25 | 0.80 | 0.69 | 1.43 |
| 4.55 | 0.72 | 0.90 | 1.35 | 1.61 | 0.97 | 1.12 | 1.25 | 0.82 | 0.67 | 1.17 |
| 4.65 | 0.88 | 0.95 | 1.20 | 1.60 | 0.99 | 1.04 | 1.27 | 0.87 | 0.69 | 0.89 |
| 4.75 | 0.91 | 1.04 | 1.00 | 1.58 | 0.98 | 0.96 | 1.20 | 0.92 | 0.71 | 0.68 |
| 4.85 | 1.04 | 1.05 | 0.96 | 1.54 | 1.02 | 0.91 | 1.20 | 0.94 | 0.73 | 0.69 |
| 4.95 | 1.10 | 1.11 | 0.84 | 1.47 | 1.05 | 0.89 | 1.15 | 1.04 | 0.82 | 0.68 |
| 5.05 | 1.15 | 1.15 | 0.77 | 1.34 | 1.06 | 0.86 | 1.07 | 1.04 | 0.90 | 0.63 |
| 5.15 | 1.20 | 1.18 | 0.78 | 1.21 | 1.07 | 0.86 | 1.04 | 1.04 | 0.90 | 0.67 |
| 5.25 | 1.22 | 1.16 | 0.77 | 1.07 | 1.09 | 0.87 | 0.96 | 1.09 | 0.97 | 0.68 |
| 5.35 | 1.29 | 1.16 | 0.79 | 1.03 | 1.07 | 0.89 | 0.92 | 1.09 | 1.03 | 0.77 |
| 5.45 | 1.28 | 1.16 | 0.80 | 0.93 | 1.05 | 0.90 | 0.90 | 1.09 | 1.04 | 0.71 |
| 5.55 | 1.19 | 1.12 | 0.80 | 0.83 | 1.04 | 0.93 | 0.88 | 1.08 | 1.08 | 0.86 |
| 5.65 | 1.17 | 1.10 | 0.83 | 0.81 | 1.02 | 0.95 | 0.90 | 1.10 | 1.09 | 0.87 |
| 5.75 | 1.10 | 1.06 | 0.86 | 0.79 | 1.01 | 0.98 | 0.90 | 1.12 | 1.13 | 0.93 |
| 5.85 | 1.00 | 1.02 | 0.89 | 0.85 | 1.00 | 1.00 | 0.90 | 1.06 | 1.17 | 0.86 |
| 5.95 | 0.94 | 0.99 | 0.94 | 0.84 | 0.99 | 1.00 | 0.93 | 1.05 | 1.14 | 1.04 |

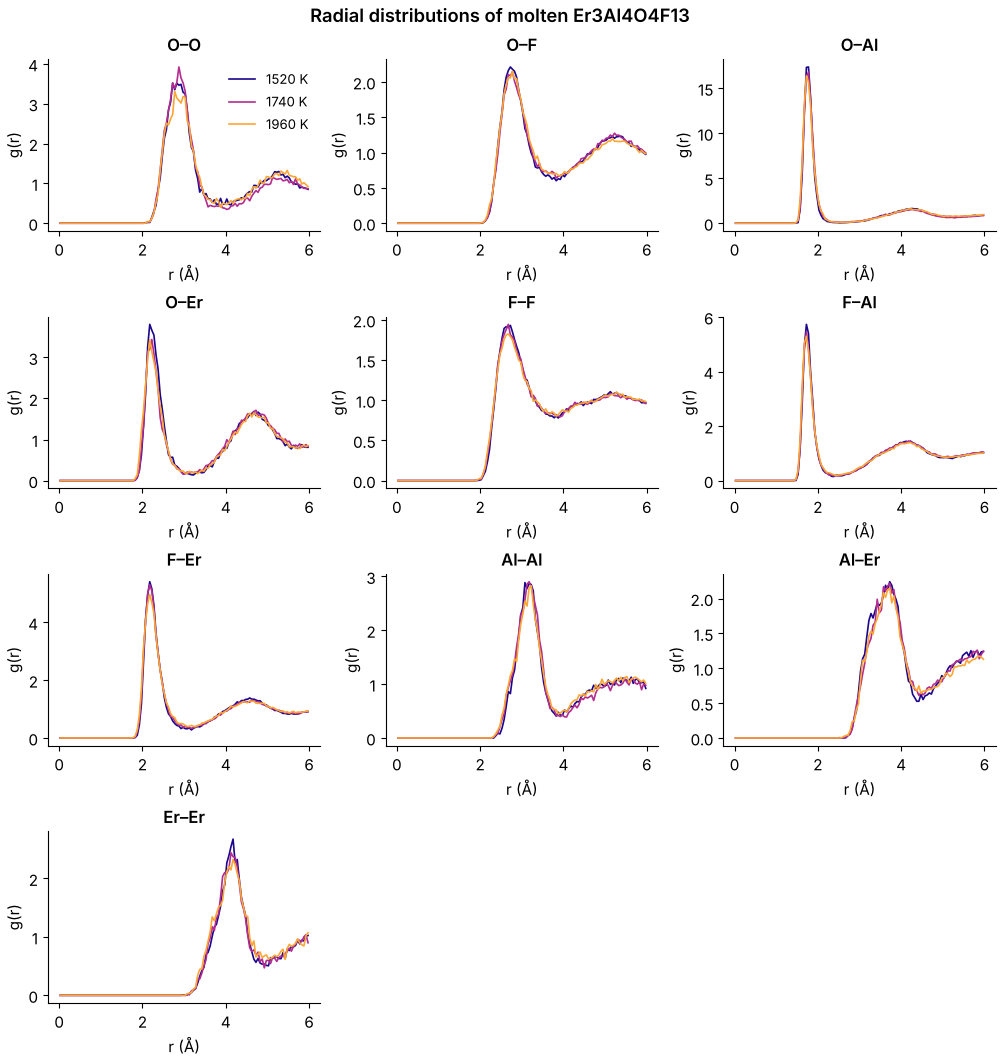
The radial distribution of each pair of elements in molten Er3Al4O4F13, at 1520, 1740 and 1960 K.

The number of neighbours is the integral of 4πr²ρ g(r) out to the minimum after the first peak, on the finer steps. A peak under 0.8 doesn't count, and a pair is left out unless g(r), smoothed, then falls to under 1 and under 0.6 of the peak within the range gathered.

| T (K) | Pair | Peak (Å) | Height | Minimum (Å) | Of the second round the first | Of the first round the second |
| --- | --- | --- | --- | --- | --- | --- |
| 1520 | O–O | 2.73 | 3.5 | 4.15 | 3.88 | 3.88 |
| 1740 | O–O | 2.88 | 3.9 | 4.05 | 3.71 | 3.71 |
| 1960 | O–O | 2.78 | 3.3 | 3.95 | 3.39 | 3.39 |
| 1520 | O–F | 2.73 | 2.2 | 3.85 | 8.06 | 2.48 |
| 1740 | O–F | 2.78 | 2.1 | 3.90 | 8.18 | 2.52 |
| 1960 | O–F | 2.78 | 2.2 | 3.90 | 8.24 | 2.54 |
| 1520 | O–Al | 1.78 | 17.4 | 2.55 | 2.07 | 2.07 |
| 1740 | O–Al | 1.78 | 16.8 | 2.65 | 2.14 | 2.14 |
| 1960 | O–Al | 1.73 | 16.4 | 2.55 | 2.06 | 2.06 |
| 1520 | O–Er | 2.18 | 3.8 | 3.20 | 1.01 | 1.35 |
| 1740 | O–Er | 2.23 | 3.4 | 3.05 | 0.86 | 1.15 |
| 1960 | O–Er | 2.18 | 3.4 | 3.30 | 0.93 | 1.24 |
| 1520 | F–F | 2.73 | 1.9 | 3.80 | 8.17 | 8.17 |
| 1740 | F–F | 2.68 | 1.9 | 3.90 | 8.62 | 8.62 |
| 1960 | F–F | 2.68 | 1.8 | 3.85 | 8.07 | 8.07 |
| 1520 | F–Al | 1.73 | 5.7 | 2.40 | 0.77 | 2.51 |
| 1740 | F–Al | 1.73 | 5.5 | 2.50 | 0.76 | 2.46 |
| 1960 | F–Al | 1.73 | 5.3 | 2.50 | 0.76 | 2.48 |
| 1520 | F–Er | 2.18 | 5.4 | 3.20 | 1.37 | 5.96 |
| 1740 | F–Er | 2.18 | 5.3 | 3.20 | 1.40 | 6.07 |
| 1960 | F–Er | 2.18 | 5.0 | 3.25 | 1.40 | 6.08 |
| 1520 | Al–Al | 3.08 | 2.9 | 3.90 | 2.91 | 2.91 |
| 1740 | Al–Al | 3.18 | 2.9 | 4.00 | 3.09 | 3.09 |
| 1960 | Al–Al | 3.23 | 2.8 | 3.95 | 2.89 | 2.89 |
| 1520 | Al–Er | 3.73 | 2.2 | 4.45 | 3.21 | 4.28 |
| 1740 | Al–Er | 3.73 | 2.2 | 4.50 | 3.20 | 4.27 |
| 1960 | Al–Er | 3.73 | 2.2 | 4.60 | 3.20 | 4.27 |
| 1520 | Er–Er | 4.17 | 2.7 | 4.95 | 3.82 | 3.82 |
| 1740 | Er–Er | 4.12 | 2.4 | 4.95 | 3.77 | 3.77 |
| 1960 | Er–Er | 4.17 | 2.3 | 5.10 | 4.06 | 4.06 |

## Diffusion

The mean squared displacement of O, in Å²:

| Time (ps) | 1520 K | 1740 K | 1960 K |
| --- | --- | --- | --- |
| 0.1 | 0.26 | 0.31 | 0.37 |
| 0.2 | 0.37 | 0.45 | 0.57 |
| 0.3 | 0.44 | 0.55 | 0.72 |
| 0.4 | 0.49 | 0.63 | 0.84 |
| 0.7 | 0.59 | 0.81 | 1.15 |
| 1.2 | 0.75 | 1.04 | 1.59 |
| 1.9 | 0.94 | 1.36 | 2.22 |
| 3.1 | 1.24 | 1.85 | 3.24 |
| 5.0 | 1.71 | 2.61 | 4.77 |
| 7.5 | 2.27 | 3.56 | 6.54 |
| 10.0 | 2.83 | 4.46 | 8.41 |
| 12.5 | 3.19 | 5.19 | 10.03 |
| 15.0 | 3.67 | 5.90 | 11.87 |
| 17.5 | 4.01 | 6.62 | 13.64 |
| 20.0 | 4.29 | 7.53 | 14.89 |

The mean squared displacement of F, in Å²:

| Time (ps) | 1520 K | 1740 K | 1960 K |
| --- | --- | --- | --- |
| 0.1 | 0.50 | 0.59 | 0.69 |
| 0.2 | 0.73 | 0.89 | 1.11 |
| 0.3 | 0.88 | 1.11 | 1.44 |
| 0.4 | 1.00 | 1.30 | 1.74 |
| 0.7 | 1.29 | 1.80 | 2.52 |
| 1.2 | 1.74 | 2.51 | 3.72 |
| 1.9 | 2.31 | 3.52 | 5.29 |
| 3.1 | 3.21 | 5.21 | 7.99 |
| 5.0 | 4.63 | 7.90 | 12.32 |
| 7.5 | 6.41 | 11.44 | 18.02 |
| 10.0 | 8.26 | 14.96 | 23.49 |
| 12.5 | 9.87 | 18.32 | 28.88 |
| 15.0 | 11.28 | 21.73 | 34.42 |
| 17.5 | 13.11 | 24.99 | 40.18 |
| 20.0 | 14.28 | 28.66 | 44.87 |

The mean squared displacement of Al, in Å²:

| Time (ps) | 1520 K | 1740 K | 1960 K |
| --- | --- | --- | --- |
| 0.1 | 0.20 | 0.23 | 0.28 |
| 0.2 | 0.31 | 0.38 | 0.49 |
| 0.3 | 0.39 | 0.49 | 0.65 |
| 0.4 | 0.44 | 0.57 | 0.77 |
| 0.7 | 0.54 | 0.77 | 1.08 |
| 1.2 | 0.70 | 1.03 | 1.52 |
| 1.9 | 0.88 | 1.40 | 2.13 |
| 3.1 | 1.16 | 2.00 | 3.17 |
| 5.0 | 1.60 | 2.95 | 4.78 |
| 7.5 | 2.11 | 4.23 | 6.78 |
| 10.0 | 2.65 | 5.47 | 8.79 |
| 12.5 | 2.99 | 6.59 | 10.74 |
| 15.0 | 3.43 | 7.84 | 12.70 |
| 17.5 | 3.98 | 8.95 | 14.96 |
| 20.0 | 4.27 | 10.50 | 16.48 |

The mean squared displacement of Er, in Å²:

| Time (ps) | 1520 K | 1740 K | 1960 K |
| --- | --- | --- | --- |
| 0.1 | 0.14 | 0.17 | 0.19 |
| 0.2 | 0.31 | 0.37 | 0.44 |
| 0.3 | 0.40 | 0.52 | 0.64 |
| 0.4 | 0.47 | 0.62 | 0.79 |
| 0.7 | 0.58 | 0.85 | 1.15 |
| 1.2 | 0.77 | 1.18 | 1.68 |
| 1.9 | 0.99 | 1.62 | 2.39 |
| 3.1 | 1.33 | 2.31 | 3.59 |
| 5.0 | 1.85 | 3.32 | 5.43 |
| 7.5 | 2.50 | 4.57 | 7.64 |
| 10.0 | 3.10 | 5.79 | 10.00 |
| 12.5 | 3.55 | 6.69 | 12.10 |
| 15.0 | 3.86 | 7.79 | 14.28 |
| 17.5 | 4.47 | 8.84 | 16.06 |
| 20.0 | 4.60 | 10.07 | 18.57 |

D is a sixth of the slope between a tenth and four tenths of the run, with an error from resampling the atoms. The table has it in 10⁻⁵ cm²/s, which is a tenth of an Å²/ps.

| Element | 1520 K | 1740 K | 1960 K |
| --- | --- | --- | --- |
| O | 0.29 ± 0.03 | 0.53 ± 0.07 | 1.14 ± 0.10 |
| F | 1.08 ± 0.08 | 2.29 ± 0.12 | 3.64 ± 0.22 |
| Al | 0.30 ± 0.03 | 0.82 ± 0.10 | 1.32 ± 0.14 |
| Er | 0.31 ± 0.04 | 0.73 ± 0.08 | 1.44 ± 0.16 |

## Ionic conductivity

If the ions moved independently with their nominal charges, σ would be Σ N q² D / (V kT), which is 16.02 S/cm when q is in e, D in Å²/ps, V in Å³ and kT in eV. At 1520 K that is 16.02 × (48 × 2² × 0.0287 + 156 × 1² × 0.1080 + 48 × 3² × 0.0298 + 36 × 3² × 0.0309)/(4192 × 0.1310) = 1.32 S/cm. Ions that are bound in a complex move together and carry less. So the second value uses the growth of the squared total dipole, Σ q r, between 1 and 3 ps, in the place of 6 t Σ N q² D. Its error is from five blocks.

| T (K) | Independent (S/cm) | Dipole's growth over 6 t V (e²/Å ps) | Together (S/cm) |
| --- | --- | --- | --- |
| 1520 | 1.32 ± 0.07 | 5.83e-3 ± 1.36e-3 | 0.71 ± 0.17 |
| 1740 | 2.63 ± 0.14 | 8.32e-3 ± 2.12e-3 | 0.89 ± 0.23 |
| 1960 | 3.96 ± 0.19 | 2.18e-2 ± 3.75e-3 | 2.07 ± 0.36 |

## Viscosity

The viscosity is V/kT times the integral of a shear stress's correlation with itself. Five independent shear stresses were followed, each in two halves of the run, and the error is the standard error of those ten. The table has the integral in mPa s against its upper limit.

| Limit (ps) | 1520 K | 1740 K | 1960 K |
| --- | --- | --- | --- |
| 0.2 | 3.36 ± 0.20 | 3.21 ± 0.18 | 2.47 ± 0.19 |
| 0.4 | 4.85 ± 0.40 | 4.48 ± 0.32 | 3.08 ± 0.31 |
| 0.6 | 6.20 ± 0.63 | 5.45 ± 0.44 | 3.47 ± 0.42 |
| 0.8 | 7.32 ± 0.90 | 6.07 ± 0.57 | 3.82 ± 0.53 |
| 1.0 | 8.37 ± 1.09 | 6.65 ± 0.66 | 3.95 ± 0.59 |
| 1.2 | 9.13 ± 1.31 | 7.12 ± 0.72 | 4.11 ± 0.62 |
| 1.4 | 9.87 ± 1.50 | 7.65 ± 0.80 | 4.14 ± 0.65 |
| 1.6 | 10.55 ± 1.65 | 7.94 ± 0.82 | 4.15 ± 0.67 |
| 1.8 | 11.17 ± 1.79 | 8.15 ± 0.84 | 4.16 ± 0.69 |
| 2.0 | 11.79 ± 1.95 | 8.15 ± 0.85 | 4.11 ± 0.75 |
| 2.2 | 12.17 ± 2.11 | 8.16 ± 0.86 | 4.22 ± 0.79 |
| 2.4 | 12.38 ± 2.21 | 7.95 ± 0.90 | 4.33 ± 0.79 |
| 2.6 | 12.75 ± 2.29 | 7.84 ± 0.95 | 4.42 ± 0.73 |
| 2.8 | 12.95 ± 2.34 | 7.72 ± 0.92 | 4.38 ± 0.68 |
| 3.0 | 13.00 ± 2.46 | 7.55 ± 0.95 | 4.41 ± 0.73 |
| 3.2 | 13.23 ± 2.59 | 7.31 ± 0.94 | 4.55 ± 0.79 |
| 3.4 | 13.31 ± 2.70 | 7.16 ± 0.94 | 4.68 ± 0.80 |
| 3.6 | 13.38 ± 2.83 | 6.96 ± 0.98 | 4.69 ± 0.84 |
| 3.8 | 13.25 ± 2.94 | 6.89 ± 1.04 | 4.75 ± 0.92 |
| 4.0 | 13.36 ± 3.05 | 6.63 ± 1.11 | 4.57 ± 0.95 |

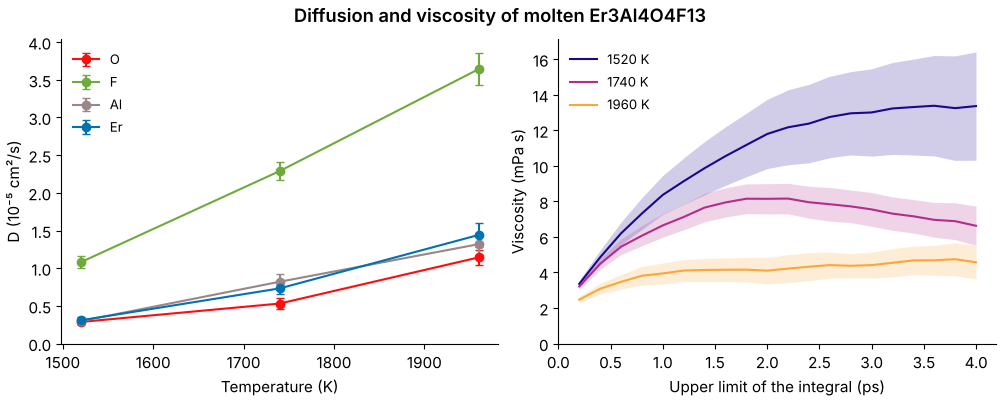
Each element's diffusion coefficient in molten Er3Al4O4F13 against temperature (left), and the Green–Kubo integral of its shear stress with its standard error (right). Its noise grows with the limit, so a viscosity is read from the first stretch that rises by under 15%, if there is one, and leaves out any later drift.

Noise grows with the limit, so the value taken is the mean over the first stretch, from 0.6, 1, 1.4 or 2 ps to twice that, in which the integral rises by under 15%. Half that stretch's change is added to its error in quadrature. Failing such a stretch the last is used, and gives only a lower limit if the rise is larger than the error. At 1520 K it is 12.87 ± 2.62 mPa s, from 2 to 4 ps. At 1740 K it is 7.95 ± 0.87 mPa s, from 1.4 to 2.8 ps. At 1960 K it is 4.10 ± 0.66 mPa s, from 1 to 2 ps.
